# Thermoelectric transport: Mg5Sb4S2O9, polymorph S1

The bands are VASP's, in r²SCAN, with a Hubbard U where the polymorph has one.

The nominal charges in Mg5Sb4S2O9 are Mg +2, Sb +3, S -2 and O -2.

## Thermoelectric transport in Mg5Sb4S2O9 (S1)

The values are those of state S1, which stands for the polymorph. The bands, and any rates of scattering, are those of the calculation of the carriers.

### From the bands alone

The Seebeck coefficient S is the mean entropy that a carrier takes with it, over its charge. It depends on how the time between collisions changes with energy, and not on its size, so with few carriers, all of one kind, the bands nearly settle it. Rigid bands are filled to each doping. Two simple models show how much it hangs on the scattering: one time for all carriers, and a rate in proportion to the density of states, as sound waves give. σ/τ is the conductivity for each second of that one time. A mean S is tr(σS)/tr σ, in which each direction counts by its conductivity, so off-diagonal terms can put it outside the three entries shown. The second model's rate can turn the sign of S, which is that model's doing and no prediction. Where heat excites about as many carriers as the doping gives, electrons and holes cancel in S, which then hangs on the gap and on the ratio of their times.

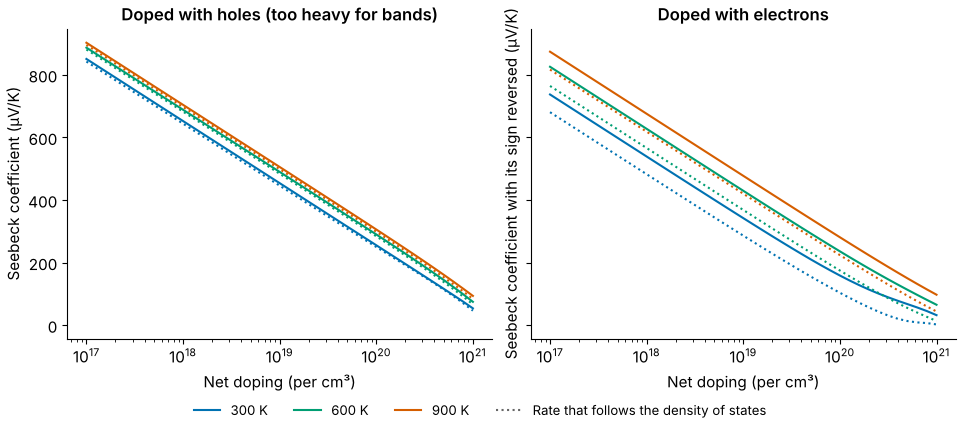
The Seebeck coefficient of Mg5Sb4S2O9 (S1) from its bands alone, for grains side by side. Solid lines give every carrier the same time between collisions, and dotted ones a rate of scattering in proportion to the density of states. Where the carriers are too heavy for bands, the values are only formal.

With holes, which are too heavy for band transport, so that these are formal values, BoltzTraP2's sums give the following, with S in μV/K:

| T (K) | Net doping per cm³ | Fermi level into the band (eV) | S xx | S yy | S zz | Mean S | Mean S in the second model | σ/τ (S/(m s)) |
| --- | --- | --- | --- | --- | --- | --- | --- | --- |
| 300 | 10¹⁷ | −0.201 | +874 | +852 | +807 | +851 | +843 | 8.44×10¹⁴ |
| 300 | 3×10¹⁷ | −0.172 | +779 | +757 | +712 | +756 | +748 | 2.53×10¹⁵ |
| 300 | 10¹⁸ | −0.141 | +675 | +653 | +608 | +653 | +644 | 8.44×10¹⁵ |
| 300 | 3×10¹⁸ | −0.113 | +581 | +559 | +513 | +558 | +550 | 2.53×10¹⁶ |
| 300 | 10¹⁹ | −0.081 | +477 | +455 | +410 | +454 | +446 | 8.43×10¹⁶ |
| 300 | 3×10¹⁹ | −0.052 | +382 | +360 | +315 | +359 | +352 | 2.53×10¹⁷ |
| 300 | 10²⁰ | −0.017 | +278 | +255 | +210 | +256 | +250 | 8.41×10¹⁷ |
| 300 | 3×10²⁰ | +0.021 | +181 | +158 | +113 | +161 | +158 | 2.50×10¹⁸ |
| 300 | 10²¹ | +0.095 | +71 | +44 | +9 | +54 | +47 | 7.67×10¹⁸ |
| 600 | 10¹⁷ | −0.443 | +905 | +881 | +849 | +887 | +881 | 7.33×10¹⁴ |
| 600 | 3×10¹⁷ | −0.386 | +811 | +786 | +754 | +792 | +786 | 2.20×10¹⁵ |
| 600 | 10¹⁸ | −0.324 | +707 | +683 | +650 | +689 | +683 | 7.33×10¹⁵ |
| 600 | 3×10¹⁸ | −0.267 | +612 | +588 | +556 | +594 | +588 | 2.20×10¹⁶ |
| 600 | 10¹⁹ | −0.204 | +508 | +484 | +452 | +490 | +484 | 7.32×10¹⁶ |
| 600 | 3×10¹⁹ | −0.146 | +413 | +389 | +357 | +395 | +389 | 2.19×10¹⁷ |
| 600 | 10²⁰ | −0.081 | +308 | +284 | +252 | +290 | +284 | 7.23×10¹⁷ |
| 600 | 3×10²⁰ | −0.015 | +209 | +185 | +155 | +192 | +186 | 2.10×10¹⁸ |
| 600 | 10²¹ | +0.083 | +89 | +64 | +49 | +75 | +67 | 5.87×10¹⁸ |
| 900 | 10¹⁷ | −0.701 | +915 | +897 | +884 | +903 | +896 | 5.79×10¹⁴ |
| 900 | 3×10¹⁷ | −0.616 | +820 | +802 | +789 | +808 | +801 | 1.74×10¹⁵ |
| 900 | 10¹⁸ | −0.522 | +716 | +698 | +686 | +704 | +697 | 5.79×10¹⁵ |
| 900 | 3×10¹⁸ | −0.437 | +621 | +603 | +591 | +610 | +603 | 1.74×10¹⁶ |
| 900 | 10¹⁹ | −0.343 | +518 | +500 | +487 | +506 | +499 | 5.78×10¹⁶ |
| 900 | 3×10¹⁹ | −0.257 | +423 | +405 | +393 | +411 | +404 | 1.73×10¹⁷ |
| 900 | 10²⁰ | −0.161 | +317 | +300 | +289 | +306 | +299 | 5.67×10¹⁷ |
| 900 | 3×10²⁰ | −0.067 | +219 | +201 | +194 | +208 | +201 | 1.62×10¹⁸ |
| 900 | 10²¹ | +0.057 | +101 | +86 | +98 | +94 | +84 | 4.43×10¹⁸ |

With four different tenths of the k-points left out of the fit, the mean S at 300 K and 10¹⁹ holes per cm³ is +453.8, +453.8, +454.6 and +453.8.

With electrons, BoltzTraP2's sums give the following, with S in μV/K:

| T (K) | Net doping per cm³ | Fermi level into the band (eV) | S xx | S yy | S zz | Mean S | Mean S in the second model | σ/τ (S/(m s)) |
| --- | --- | --- | --- | --- | --- | --- | --- | --- |
| 300 | 10¹⁷ | −0.160 | −763 | −724 | −748 | −737 | −681 | 2.06×10¹⁵ |
| 300 | 3×10¹⁷ | −0.131 | −668 | −629 | −653 | −643 | −586 | 6.19×10¹⁵ |
| 300 | 10¹⁸ | −0.100 | −565 | −525 | −549 | −539 | −483 | 2.06×10¹⁶ |
| 300 | 3×10¹⁸ | −0.071 | −470 | −431 | −455 | −445 | −388 | 6.18×10¹⁶ |
| 300 | 10¹⁹ | −0.039 | −368 | −328 | −352 | −342 | −286 | 2.05×10¹⁷ |
| 300 | 3×10¹⁹ | −0.007 | −277 | −236 | −260 | −251 | −196 | 6.07×10¹⁷ |
| 300 | 10²⁰ | +0.036 | −187 | −142 | −166 | −159 | −104 | 1.92×10¹⁸ |
| 300 | 3×10²⁰ | +0.091 | −119 | −67 | −96 | −92 | −34 | 4.95×10¹⁸ |
| 300 | 10²¹ | +0.180 | −36 | +10 | −46 | −32 | −3 | 1.09×10¹⁹ |
| 600 | 10¹⁷ | −0.382 | −849 | −800 | −839 | −826 | −765 | 1.52×10¹⁵ |
| 600 | 3×10¹⁷ | −0.326 | −754 | −705 | −744 | −731 | −670 | 4.56×10¹⁵ |
| 600 | 10¹⁸ | −0.263 | −651 | −601 | −641 | −628 | −566 | 1.52×10¹⁶ |
| 600 | 3×10¹⁸ | −0.206 | −556 | −507 | −546 | −533 | −472 | 4.55×10¹⁶ |
| 600 | 10¹⁹ | −0.143 | −453 | −403 | −443 | −430 | −368 | 1.51×10¹⁷ |
| 600 | 3×10¹⁹ | −0.085 | −358 | −309 | −349 | −336 | −275 | 4.47×10¹⁷ |
| 600 | 10²⁰ | −0.016 | −257 | −208 | −249 | −236 | −175 | 1.43×10¹⁸ |
| 600 | 3×10²⁰ | +0.056 | −165 | −119 | −164 | −150 | −90 | 3.79×10¹⁸ |
| 600 | 10²¹ | +0.161 | −64 | −37 | −84 | −65 | −14 | 8.76×10¹⁸ |
| 900 | 10¹⁷ | −0.634 | −884 | −849 | −889 | −874 | −817 | 1.08×10¹⁵ |
| 900 | 3×10¹⁷ | −0.549 | −789 | −755 | −794 | −779 | −722 | 3.25×10¹⁵ |
| 900 | 10¹⁸ | −0.455 | −686 | −651 | −690 | −676 | −619 | 1.08×10¹⁶ |
| 900 | 3×10¹⁸ | −0.370 | −591 | −556 | −596 | −581 | −524 | 3.25×10¹⁶ |
| 900 | 10¹⁹ | −0.276 | −487 | −453 | −492 | −478 | −420 | 1.08×10¹⁷ |
| 900 | 3×10¹⁹ | −0.190 | −393 | −359 | −398 | −383 | −326 | 3.20×10¹⁷ |
| 900 | 10²⁰ | −0.092 | −289 | −256 | −296 | −281 | −224 | 1.03×10¹⁸ |
| 900 | 3×10²⁰ | +0.004 | −195 | −166 | −206 | −191 | −134 | 2.82×10¹⁸ |
| 900 | 10²¹ | +0.130 | −93 | −81 | −115 | −98 | −44 | 7.02×10¹⁸ |

With four different tenths of the k-points left out of the fit, the mean S at 300 K and 10¹⁹ electrons per cm³ is −342.1, −340.6, −342.8 and −342.7.

### With calculated scattering

The power factor S²σ needs the time between collisions, which the calculation of the mobility gave state by state. The figure of merit is zT = S²σT/(κₑ + κₗ), where κₑ is the heat that the carriers conduct and κₗ the lattice's. The means are for grains side by side, which is the most that a polycrystal can conduct. In their Seebeck coefficient each direction counts by its conductivity, whereas AMSET's printout, shown with the mobility, has the plain mean. By convention here, the highest power factor is sought only where the Seebeck coefficient is at least 100 μV/K in size, and the highest zT at any doping. L = κₑ/σT is the Lorenz number, which tends to π²k²/3e² in a metal. The lattice's conductivity is the polymorph's mean from its phonons in the learned potential, with that calculation's limits, which grow when it is hot: 1.5 W/(m K) at 300 K, 1.1 W/(m K) at 600 K and 0.92 W/(m K) at 900 K.

With electrons at 300 K, the tensors that AMSET returned give:

| Electrons per cm³ | σ (S/cm) | S (μV/K) | S²σ (μW/(cm K²)) | κₑ (W/(m K)) | L (10⁻⁸ V²/K²) | zT |
| --- | --- | --- | --- | --- | --- | --- |
| 3×10¹⁷ | 0.371 | −585 | 0.127 | 1.21×10⁻⁴ | 1.09 | 0.0025 |
| 10¹⁸ | 1.16 | −485 | 0.274 | 3.91×10⁻⁴ | 1.12 | 0.0054 |
| 3×10¹⁸ | 3.22 | −394 | 0.501 | 0.00113 | 1.16 | 0.0098 |
| 10¹⁹ | 9.61 | −296 | 0.843 | 0.00358 | 1.24 | 0.016 |
| 3×10¹⁹ | 25.3 | −209 | 1.11 | 0.0103 | 1.35 | 0.022 |
| 10²⁰ | 66.0 | −129 | 1.10 | 0.0304 | 1.53 | 0.021 |
| 3×10²⁰ | 141 | −77 | 0.824 | 0.0691 | 1.64 | 0.015 |
| 10²¹ | 267 | −32 | 0.268 | 0.126 | 1.57 | 0.0049 |

The power factor peaks, between those rows, at 1.15 μW/(cm K²), with 5.1×10¹⁹ electrons per cm³ and S = −172 μV/K. The coarser mesh gives 1.19. The figure of merit peaks, between those rows, at 0.0224, with 5.1×10¹⁹ electrons per cm³ and S = −172 μV/K. The coarser mesh gives 0.0231. The best row has zT = 1.11×10⁻⁴ W/(m K²) × 300 K / (0.0103 + 1.53) W/(m K) = 0.022.

With electrons at 600 K, the tensors that AMSET returned give:

| Electrons per cm³ | σ (S/cm) | S (μV/K) | S²σ (μW/(cm K²)) | κₑ (W/(m K)) | L (10⁻⁸ V²/K²) | zT |
| --- | --- | --- | --- | --- | --- | --- |
| 3×10¹⁷ | 0.0833 | −702 | 0.0410 | 5.56×10⁻⁵ | 1.11 | 0.0023 |
| 10¹⁸ | 0.273 | −599 | 0.0979 | 1.81×10⁻⁴ | 1.11 | 0.0055 |
| 3×10¹⁸ | 0.798 | −506 | 0.204 | 5.30×10⁻⁴ | 1.11 | 0.012 |
| 10¹⁹ | 2.55 | −405 | 0.417 | 0.00170 | 1.11 | 0.023 |
| 3×10¹⁹ | 7.20 | −313 | 0.707 | 0.00486 | 1.12 | 0.040 |
| 10²⁰ | 21.5 | −216 | 1.01 | 0.0149 | 1.15 | 0.056 |
| 3×10²⁰ | 52.4 | −136 | 0.975 | 0.0375 | 1.19 | 0.053 |
| 10²¹ | 110 | −58 | 0.367 | 0.0861 | 1.31 | 0.019 |

The power factor peaks, between those rows, at 1.05 μW/(cm K²), with 1.7×10²⁰ electrons per cm³ and S = −176 μV/K. The coarser mesh gives 1.08. The figure of merit peaks, between those rows, at 0.0581, with 1.6×10²⁰ electrons per cm³ and S = −181 μV/K. The coarser mesh gives 0.0597. The best row has zT = 1.01×10⁻⁴ W/(m K²) × 600 K / (0.0149 + 1.06) W/(m K) = 0.056.

With electrons at 900 K, the tensors that AMSET returned give:

| Electrons per cm³ | σ (S/cm) | S (μV/K) | S²σ (μW/(cm K²)) | κₑ (W/(m K)) | L (10⁻⁸ V²/K²) | zT |
| --- | --- | --- | --- | --- | --- | --- |
| 3×10¹⁷ | 0.0343 | −762 | 0.0199 | 2.99×10⁻⁵ | 0.97 | 0.0019 |
| 10¹⁸ | 0.113 | −658 | 0.0491 | 9.73×10⁻⁵ | 0.95 | 0.0048 |
| 3×10¹⁸ | 0.335 | −564 | 0.107 | 2.86×10⁻⁴ | 0.95 | 0.010 |
| 10¹⁹ | 1.08 | −462 | 0.231 | 9.21×10⁻⁴ | 0.94 | 0.023 |
| 3×10¹⁹ | 3.12 | −368 | 0.424 | 0.00266 | 0.95 | 0.041 |
| 10²⁰ | 9.65 | −267 | 0.690 | 0.00838 | 0.97 | 0.067 |
| 3×10²⁰ | 25.1 | −179 | 0.804 | 0.0231 | 1.02 | 0.077 |
| 10²¹ | 58.3 | −90 | 0.470 | 0.0645 | 1.23 | 0.043 |

The power factor peaks, between those rows, at 0.810 μW/(cm K²), with 2.6×10²⁰ electrons per cm³ and S = −190 μV/K. The coarser mesh gives 0.825. The figure of merit peaks, between those rows, at 0.0775, with 2.4×10²⁰ electrons per cm³ and S = −196 μV/K. The coarser mesh gives 0.0790. The best row has zT = 8.04×10⁻⁵ W/(m K²) × 900 K / (0.0231 + 0.920) W/(m K) = 0.077.

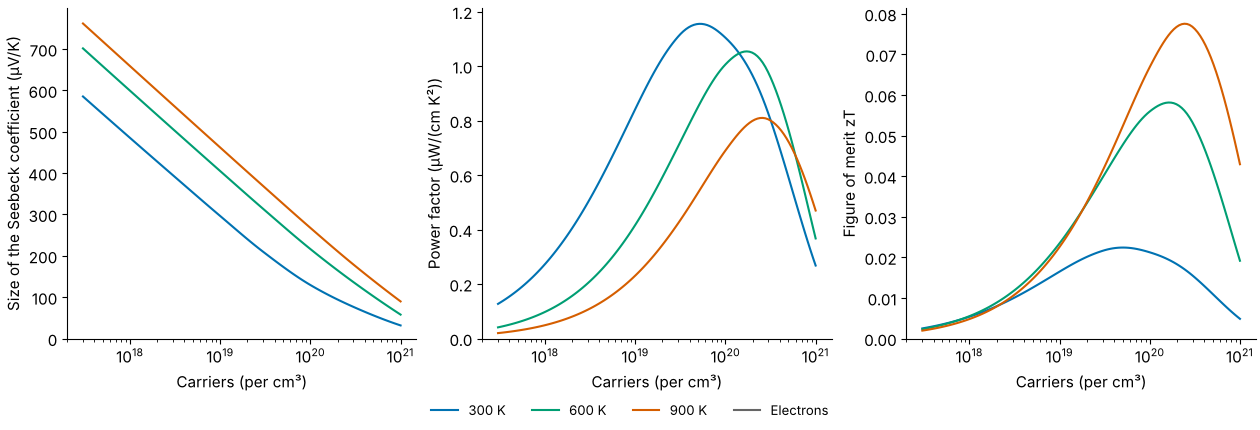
The Seebeck coefficient, power factor and figure of merit of Mg5Sb4S2O9 (S1) against doping, for grains side by side, with calculated scattering rates. Each curve ends at 10²¹ per cm³, or sooner where the Fermi level lies too deep in the band for these sums. The free path is too short for the Boltzmann equation for electrons at 600 and 900 K.

### Limits

The error bar on a Seebeck coefficient from the bands alone is its largest change when a tenth of the k-points is left out of the fit. An error bar on a value with calculated scattering is its change on a coarser mesh. That covers the sampling alone, and not the functional or the model. The electrons' coupling to polar phonons is α = 2.9, and AMSET's rates are only of the first order in it, so their mobility from the Boltzmann equation is rough. At 600 and 900 K the electrons' free path is no more than an atomic spacing, so the Boltzmann equation fails there, with all that rests on it. Spin–orbit coupling is left out of S1, though heavy elements make up much of a band edge in the run that relaxed the cell, so that side's mass is uncertain. No power factor is given for holes. The holes' conductivity mass is over 3 electron masses, so they would go only about an atomic spacing between collisions, and band transport doesn't describe them. The holes are so heavy that they may hop, and the Seebeck coefficient of a band then doesn't apply. The error bar on zT also has that of the lattice's conductivity, 39% at 300 K and taken as the same share when hot, added in quadrature. A power factor is only as good as the mobility, whose limits it shares, and so is zT. The bands are taken as rigid, and as they are at 0 K. Whether the crystal can be doped so far, or survives these temperatures, isn't decided here.
